# Field gradients at the nuclei: K6Rb6Tl6Hg7Au7F32, polymorph F1 (part 2 of 2)

Calculated with VASP (r²SCAN) and our DFT code (r²SCAN).

The nominal charges in K6Rb6Tl6Hg7Au7F32 are K +1, Rb +1, Tl +1, Hg +1, Au +1 and F -1.

## K2TlF5, a competing phase

```
       N       E                     dE             d eps       ncg     rms          rms(c)
DAV:   7    -0.425152030367E+03    0.39266E-04   -0.39369E-04  6648   0.195E-01    0.243E-02
DAV:   8    -0.425152022308E+03    0.80595E-05   -0.22624E-05  3792   0.432E-02    0.149E-02
DAV:   9    -0.425152024030E+03   -0.17229E-05   -0.70054E-06  3016   0.188E-02
   1 F= -.42515202E+03 E0= -.42515202E+03  d E =-.157375E-41

Electric field gradients (V/A^2)
---------------------------------------------------------------------
 ion       V_xx      V_yy      V_zz      V_xy      V_xz      V_yz
---------------------------------------------------------------------
   1     -52.092   -53.347   105.438    -0.000    -0.136    -0.000
   2     -52.092   -53.347   105.438     0.000    -0.136     0.000
   3     -52.092   -53.347   105.438    -0.000     0.136    -0.000
   4     -52.092   -53.347   105.438    -0.000     0.136    -0.000
   5     -36.855    59.494   -22.640    -0.887    32.553   -20.681
   6     -36.855    59.494   -22.640    -0.887    32.553   -20.681
   7     -36.855    59.494   -22.640    -0.887   -32.553    20.681
   8     -36.855    59.494   -22.640     0.887    32.553    20.681
   9     -36.855    59.494   -22.640    -0.887   -32.553    20.681
  10     -36.855    59.494   -22.640     0.887    32.553    20.681
  11     -36.855    59.494   -22.640     0.887   -32.553   -20.681
  12     -36.855    59.494   -22.640     0.887   -32.553   -20.681
  13      86.772   -42.207   -44.565    -0.000    44.865    -0.000
  14      86.772   -42.207   -44.565    -0.000    44.865     0.000
  15      86.772   -42.207   -44.565     0.000   -44.865    -0.000
  16      86.772   -42.207   -44.565     0.000   -44.865    -0.000
  17      52.536   -56.924     4.387     0.000   -82.466     0.000
  18      52.536   -56.924     4.387     0.000   -82.466     0.000
  19      52.536   -56.924     4.387    -0.000    82.466    -0.000
  20      52.536   -56.924     4.387     0.000    82.466     0.000
  21       0.389    -6.391     6.003    -1.011     5.003   -11.131
  22       0.389    -6.391     6.003    -1.011     5.003   -11.131
  23       0.389    -6.391     6.003    -1.011    -5.003    11.131
  24       0.389    -6.391     6.003     1.011     5.003    11.131
  25       0.389    -6.391     6.003    -1.011    -5.003    11.131
  26       0.389    -6.391     6.003     1.011     5.003    11.131
  27       0.389    -6.391     6.003     1.011    -5.003   -11.131
  28       0.389    -6.391     6.003     1.011    -5.003   -11.131
  29     -34.297    95.631   -61.334    -0.000    96.905    -0.000
  30     -34.297    95.631   -61.334    -0.000    96.905    -0.000
  31     -34.297    95.631   -61.334    -0.000   -96.905    -0.000
  32     -34.297    95.631   -61.334    -0.000   -96.905     0.000
```

For an error bar it is repeated in LAK, on a 4×3×3 mesh of k-points. Its settings, its last cycles and its gradients are:

```
ENCUT = 600
LASPH = True
EDIFF = 6.4e-06
ISMEAR = 0
SIGMA = 0.03
METAGGA = LAK
LEFG = True

       N       E                     dE             d eps       ncg     rms          rms(c)
DAV:   7     0.109089221475E+03    0.12978E-03   -0.55052E-04  6688   0.275E-01    0.325E-02
DAV:   8     0.109089186746E+03   -0.34729E-04   -0.28872E-04  5944   0.942E-02    0.185E-02
DAV:   9     0.109089188738E+03    0.19922E-05   -0.86283E-06  3088   0.512E-02
   1 F= 0.10908919E+03 E0= 0.10908919E+03  d E =-.257347E-24

Electric field gradients (V/A^2)
---------------------------------------------------------------------
 ion       V_xx      V_yy      V_zz      V_xy      V_xz      V_yz
---------------------------------------------------------------------
   1     -48.805   -50.133    98.937    -0.000    -1.515    -0.000
   2     -48.805   -50.133    98.937     0.000    -1.515     0.000
   3     -48.805   -50.133    98.937    -0.000     1.515    -0.000
   4     -48.805   -50.133    98.937    -0.000     1.515    -0.000
   5     -33.051    54.934   -21.883    -1.255    29.518   -18.430
   6     -33.051    54.934   -21.883    -1.255    29.518   -18.430
   7     -33.051    54.934   -21.883    -1.255   -29.518    18.430
   8     -33.051    54.934   -21.883     1.255    29.518    18.430
   9     -33.051    54.934   -21.883    -1.255   -29.518    18.430
  10     -33.051    54.934   -21.883     1.255    29.518    18.430
  11     -33.051    54.934   -21.883     1.255   -29.518   -18.430
  12     -33.051    54.934   -21.883     1.255   -29.518   -18.430
  13      79.756   -38.017   -41.739    -0.000    42.572    -0.000
  14      79.756   -38.017   -41.739    -0.000    42.572     0.000
  15      79.756   -38.017   -41.739     0.000   -42.572    -0.000
  16      79.756   -38.017   -41.739     0.000   -42.572    -0.000
  17      48.287   -52.831     4.545    -0.000   -76.011     0.000
  18      48.287   -52.831     4.545     0.000   -76.011     0.000
  19      48.287   -52.831     4.545    -0.000    76.011     0.000
  20      48.287   -52.831     4.545     0.000    76.011     0.000
  21       0.501    -6.572     6.071    -1.030     5.026   -11.019
  22       0.501    -6.572     6.071    -1.030     5.026   -11.019
  23       0.501    -6.572     6.071    -1.030    -5.026    11.019
  24       0.501    -6.572     6.071     1.030     5.026    11.019
  25       0.501    -6.572     6.071    -1.030    -5.026    11.019
  26       0.501    -6.572     6.071     1.030     5.026    11.019
  27       0.501    -6.572     6.071     1.030    -5.026   -11.019
  28       0.501    -6.572     6.071     1.030    -5.026   -11.019
  29     -33.499    93.371   -59.872    -0.000    92.676    -0.000
  30     -33.499    93.371   -59.872    -0.000    92.676    -0.000
  31     -33.499    93.371   -59.872    -0.000   -92.676    -0.000
  32     -33.499    93.371   -59.872    -0.000   -92.676    -0.000
```

At K1, atom 21 of the table, the tensor's principal values are -1.09, -13.15 and 14.24 V/Å². As 1 V/Å² is 10²⁰ V/m², Vzz = 1.424×10²¹ V/m², and η = |-0.109 − (-1.315)|/1.424 = 0.85. Its coupling is C_Q = eQVzz/h = 0.02418 × (60.3) × (1.424) = 2.076 MHz.

| Site | Atoms | Vzz (10²¹ V/m²) | η |
| --- | --- | --- | --- |
| F1 | 4 | +10.544 ± 0.649 | 0.01 ± <0.01 |
| F2 | 8 | +6.518 ± 0.533 | 0.97 ± 0.02 |
| F3 | 4 | +10.063 ± 0.745 | 0.16 ± 0.02 |
| F4 | 4 | +11.437 ± 0.886 | 0.00 ± <0.01 |
| K1 | 8 | +1.424 ± 0.005 | 0.85 ± 0.01 |
| Tl1 | 4 | -14.566 ± 0.536 | 0.31 ± 0.02 |

| Site | Nucleus | C_Q (MHz) | Lines with no applied or hyperfine field (MHz) |
| --- | --- | --- | --- |
| K1 | ³⁹K | +2.08 ± 0.01 | 1.16 |

## HgF, a competing phase

Within 0.02 Å its space group is I4/mmm, and its cell of 4 atoms has these vectors in Å, which fix x, y and z: a₁ = (0.0000, -3.5970, 0.0000); a₂ = (-3.5970, 0.0000, 0.0000); a₃ = (1.7985, -1.7985, -5.5077). Each atom's number in VASP's tables for this cell (a supercell has its own), its site and its fractional coordinates are:

```
  1 F1    0.68953 0.31047 0.62094
  2 F1    0.31047 0.68953 0.37906
  3 Hg1   0.88514 0.11486 0.22972
  4 Hg1   0.11486 0.88514 0.77028
```

| Site | Atoms in the cell | Neighbours (within 1.2 times either atom's nearest, as they are or scaled by covalent radii, with no atom but hydrogen between; a cation among anions lists only those) |
| --- | --- | --- |
| F1 | 2 | 1 Hg at 2.15 Å |
| Hg1 | 2 | 1 F at 2.15 Å |

The main run is in r²SCAN, on a 7×7×4 mesh of k-points. Its settings, its last cycles and its gradients are:

```
ENCUT = 600
LASPH = True
EDIFF = 8e-07
ISMEAR = 0
SIGMA = 0.03
METAGGA = R2SCAN
LEFG = True

       N       E                     dE             d eps       ncg     rms          rms(c)
DAV:   7    -0.110181058206E+03   -0.16525E-05   -0.16912E-06  3716   0.175E-02    0.394E-03
DAV:   8    -0.110181059198E+03   -0.99250E-06   -0.87324E-07  2562   0.149E-02    0.136E-03
DAV:   9    -0.110181059536E+03   -0.33713E-06   -0.30176E-07  2380   0.823E-03
   1 F= -.11018106E+03 E0= -.11018106E+03  d E =-.250697E-28

Electric field gradients (V/A^2)
---------------------------------------------------------------------
 ion       V_xx      V_yy      V_zz      V_xy      V_xz      V_yz
---------------------------------------------------------------------
   1     -36.941   -36.941    73.883    -0.003    -0.001     0.001
   2     -36.941   -36.941    73.883    -0.003    -0.001     0.001
   3     252.051   252.051  -504.101    -0.000    -0.001     0.001
   4     252.051   252.051  -504.101    -0.000    -0.001     0.001
```

For an error bar it is repeated in LAK, on a 7×7×4 mesh of k-points. Its settings, its last cycles and its gradients are:

```
ENCUT = 600
LASPH = True
EDIFF = 8e-07
ISMEAR = 0
SIGMA = 0.03
METAGGA = LAK
LEFG = True

       N       E                     dE             d eps       ncg     rms          rms(c)
DAV:   7     0.107845267820E+03   -0.47992E-05   -0.54775E-06  4940   0.295E-02    0.758E-03
DAV:   8     0.107845268822E+03    0.10028E-05   -0.12353E-06  3166   0.139E-02    0.364E-03
DAV:   9     0.107845268356E+03   -0.46640E-06   -0.34738E-07  2414   0.116E-02
   1 F= 0.10784527E+03 E0= 0.10784527E+03  d E =-.445002E-14

Electric field gradients (V/A^2)
---------------------------------------------------------------------
 ion       V_xx      V_yy      V_zz      V_xy      V_xz      V_yz
---------------------------------------------------------------------
   1     -34.242   -34.242    68.485    -0.002    -0.000     0.000
   2     -34.242   -34.242    68.485    -0.002    -0.000     0.000
   3     260.711   260.711  -521.422    -0.000    -0.001     0.001
   4     260.711   260.711  -521.422    -0.000    -0.001     0.001
```

At Hg1, atom 3 of the table, the tensor's principal values are 252.05, 252.05 and -504.10 V/Å². As 1 V/Å² is 10²⁰ V/m², Vzz = -50.410×10²¹ V/m², and η = |25.205 − (25.205)|/50.410 = 0.00. Its coupling is C_Q = eQVzz/h = 0.02418 × (387) × (-50.410) = -471.718 MHz.

| Site | Atoms | Vzz (10²¹ V/m²) | η |
| --- | --- | --- | --- |
| F1 | 2 | +7.388 ± 0.540 | 0.00 ± <0.01 |
| Hg1 | 2 | -50.410 ± 1.732 | 0.00 ± <0.01 |

| Site | Nucleus | C_Q (MHz) | Lines with no applied or hyperfine field (MHz) |
| --- | --- | --- | --- |
| Hg1 | ²⁰¹Hg | -471.7 ± 16.2 | 235.9 |

## HgAu3, a competing phase

Within 0.02 Å its space group is I4/mmm, and its cell of 8 atoms has these vectors in Å, which fix x, y and z: a₁ = (0.0000, -4.1015, 0.0000); a₂ = (-4.1015, 0.0000, 0.0000); a₃ = (2.0508, -2.0508, -8.6207). Each atom's number in VASP's tables for this cell (a supercell has its own), its site and its fractional coordinates are:

```
  1 Au1   0.00000 0.50000 0.00000
  2 Au1   0.50000 0.00000 0.00000
  3 Au2   0.87792 0.12208 0.24417
  4 Au3   0.75000 0.75000 0.50000
  5 Au3   0.25000 0.25000 0.50000
  6 Au2   0.12208 0.87792 0.75583
  7 Hg1   0.62702 0.37298 0.74596
  8 Hg1   0.37298 0.62702 0.25404
```

| Site | Atoms in the cell | Neighbours (within 1.2 times either atom's nearest, as they are or scaled by covalent radii, with no atom but hydrogen between; a cation among anions lists only those) |
| --- | --- | --- |
| Au1 | 2 | 8 Au at 2.90–2.94 Å; 4 Hg at 3.00 Å |
| Au2 | 2 | 4 Hg at 2.90 Å; 8 Au at 2.94–3.01 Å |
| Au3 | 2 | 8 Au at 2.90–3.01 Å; 4 Hg at 2.95 Å |
| Hg1 | 2 | 12 Au at 2.90–3.00 Å |

The main run is in r²SCAN, on a 10×10×5 mesh of k-points. Its settings, its last cycles and its gradients are:

```
ENCUT = 600
LASPH = True
EDIFF = 1.6e-06
ISMEAR = 0
SIGMA = 0.1
METAGGA = R2SCAN
LEFG = True

       N       E                     dE             d eps       ncg     rms          rms(c)
DAV:   7    -0.397626008539E+03   -0.30266E-04   -0.29211E-05 21000   0.762E-02    0.210E-02
DAV:   8    -0.397626014571E+03   -0.60320E-05   -0.20342E-06 10304   0.247E-02    0.655E-03
DAV:   9    -0.397626015080E+03   -0.50868E-06   -0.87748E-07  9288   0.147E-02
   1 F= -.39762602E+03 E0= -.39761993E+03  d E =-.121604E-01

Electric field gradients (V/A^2)
---------------------------------------------------------------------
 ion       V_xx      V_yy      V_zz      V_xy      V_xz      V_yz
---------------------------------------------------------------------
   1     -77.192    38.776    38.417     0.000    -0.000    -0.000
   2      38.776   -77.192    38.417     0.000     0.000     0.000
   3      35.069    35.069   -70.137     0.000     0.001    -0.001
   4     -19.009   -19.009    38.019     0.000    -0.000     0.000
   5     -19.009   -19.009    38.019     0.000    -0.000     0.000
   6      35.069    35.069   -70.137     0.000     0.001    -0.001
   7      -2.973    -2.973     5.947     0.000     0.001    -0.001
   8      -2.973    -2.973     5.947     0.000     0.001    -0.001
```

For an error bar it is repeated in LAK, on a 10×10×5 mesh of k-points. Its settings, its last cycles and its gradients are:

```
ENCUT = 600
LASPH = True
EDIFF = 1.6e-06
ISMEAR = 0
SIGMA = 0.1
METAGGA = LAK
LEFG = True

       N       E                     dE             d eps       ncg     rms          rms(c)
DAV:   8     0.456498912366E+03   -0.11626E-04   -0.26067E-05 19520   0.443E-02    0.116E-02
DAV:   9     0.456498908357E+03   -0.40094E-05   -0.52880E-06 11632   0.255E-02    0.259E-03
DAV:  10     0.456498907997E+03   -0.35966E-06   -0.13718E-06  9163   0.189E-02
   1 F= 0.45649891E+03 E0= 0.45650487E+03  d E =-.119340E-01

Electric field gradients (V/A^2)
---------------------------------------------------------------------
 ion       V_xx      V_yy      V_zz      V_xy      V_xz      V_yz
---------------------------------------------------------------------
   1     -77.340    37.994    39.345     0.000    -0.000     0.000
   2      37.994   -77.340    39.345     0.000    -0.000     0.000
   3      33.951    33.951   -67.902     0.000     0.001    -0.001
   4     -19.547   -19.547    39.094     0.000    -0.000     0.000
   5     -19.547   -19.547    39.094     0.000    -0.000     0.000
   6      33.951    33.951   -67.902     0.000     0.001    -0.001
   7      -3.923    -3.923     7.845     0.000     0.001    -0.001
   8      -3.923    -3.923     7.845     0.000     0.001    -0.001
```

At Au1, atom 1 of the table, the tensor's principal values are 38.42, 38.78 and -77.19 V/Å². As 1 V/Å² is 10²⁰ V/m², Vzz = -7.719×10²¹ V/m², and η = |3.842 − (3.878)|/7.719 = 0.00. Its coupling is C_Q = eQVzz/h = 0.02418 × (547) × (-7.719) = -102.097 MHz.

| Site | Atoms | Vzz (10²¹ V/m²) | η |
| --- | --- | --- | --- |
| Au1 | 2 | -7.719 ± 0.015 | 0.00 ± 0.01 |
| Au2 | 2 | -7.014 ± 0.223 | 0.00 ± <0.01 |
| Au3 | 2 | +3.802 ± 0.108 | 0.00 ± <0.01 |
| Hg1 | 2 | +0.595 ± 0.190 | 0.00 ± <0.01 |

| Site | Nucleus | C_Q (MHz) | Lines with no applied or hyperfine field (MHz) |
| --- | --- | --- | --- |
| Au1 | ¹⁹⁷Au | -102.1 ± 0.2 | 51.0 |
| Au2 | ¹⁹⁷Au | -92.8 ± 3.0 | 46.4 |
| Au3 | ¹⁹⁷Au | +50.3 ± 1.4 | 25.1 |
| Hg1 | ²⁰¹Hg | +5.56 ± 1.78 | 2.78 |

## TlF, a competing phase

Within 0.02 Å its space group is Pbcm, and its cell of 8 atoms has these vectors in Å, which fix x, y and z: a₁ = (0.0000, 0.0000, -5.0250); a₂ = (0.0000, -5.3991, 0.0000); a₃ = (-6.0529, 0.0000, 0.0000). Each atom's number in VASP's tables for this cell (a supercell has its own), its site and its fractional coordinates are:

```
  1 F1    0.25000 0.43005 0.13716
  2 F1    0.75000 0.56995 0.86284
  3 F1    0.25000 0.93005 0.86284
  4 F1    0.75000 0.06995 0.13716
  5 Tl1   0.25000 0.48663 0.73843
  6 Tl1   0.75000 0.51337 0.26157
  7 Tl1   0.25000 0.98663 0.26157
  8 Tl1   0.75000 0.01337 0.73843
```

| Site | Atoms in the cell | Neighbours (within 1.2 times either atom's nearest, as they are or scaled by covalent radii, with no atom but hydrogen between; a cation among anions lists only those) |
| --- | --- | --- |
| F1 | 4 | 4 Tl at 2.43–2.66 Å |
| Tl1 | 4 | 4 F at 2.43–2.66 Å |

The main run is in r²SCAN, on a 5×4×4 mesh of k-points. Its settings, its last cycles and its gradients are:

```
ENCUT = 600
LASPH = True
EDIFF = 1.6e-06
ISMEAR = 0
SIGMA = 0.03
METAGGA = R2SCAN
LEFG = True

       N       E                     dE             d eps       ncg     rms          rms(c)
DAV:   8    -0.239818005309E+03   -0.41684E-05   -0.12032E-05  3068   0.514E-02    0.119E-03
DAV:   9    -0.239818003564E+03    0.17457E-05   -0.13884E-06  1768   0.208E-02    0.127E-03
DAV:  10    -0.239818003791E+03   -0.22694E-06   -0.78132E-07  1724   0.137E-02
   1 F= -.23981800E+03 E0= -.23981800E+03  d E =-.342771E-32

Electric field gradients (V/A^2)
---------------------------------------------------------------------
 ion       V_xx      V_yy      V_zz      V_xy      V_xz      V_yz
---------------------------------------------------------------------
   1       8.282    -2.864    -5.418   -13.074     0.000     0.000
   2       8.282    -2.864    -5.418   -13.074     0.000     0.000
   3       8.282    -2.864    -5.418    13.074    -0.000     0.000
   4       8.282    -2.864    -5.418    13.074    -0.000     0.000
   5    -108.031    42.504    65.527   -68.518     0.000     0.000
   6    -108.031    42.504    65.527   -68.518     0.000     0.000
   7    -108.031    42.504    65.527    68.518     0.000     0.000
   8    -108.031    42.504    65.527    68.518     0.000    -0.000
```

For an error bar it is repeated in LAK, on a 5×4×4 mesh of k-points. Its settings, its last cycles and its gradients are:

```
ENCUT = 600
LASPH = True
EDIFF = 1.6e-06
ISMEAR = 0
SIGMA = 0.03
METAGGA = LAK
LEFG = True

       N       E                     dE             d eps       ncg     rms          rms(c)
DAV:   8     0.201310364107E+03    0.18949E-04   -0.49019E-06  2492   0.310E-02    0.232E-03
DAV:   9     0.201310369593E+03    0.54865E-05   -0.11348E-06  1728   0.133E-02    0.123E-03
DAV:  10     0.201310368189E+03   -0.14041E-05   -0.10467E-06  1724   0.171E-02
   1 F= 0.20131037E+03 E0= 0.20131037E+03  d E =-.198838E-30

Electric field gradients (V/A^2)
---------------------------------------------------------------------
 ion       V_xx      V_yy      V_zz      V_xy      V_xz      V_yz
---------------------------------------------------------------------
   1       7.631    -2.407    -5.224   -11.292     0.000     0.000
   2       7.631    -2.407    -5.224   -11.292     0.000     0.000
   3       7.631    -2.407    -5.224    11.292    -0.000     0.000
   4       7.631    -2.407    -5.224    11.292     0.000     0.000
   5    -109.383    43.053    66.330   -69.434     0.000     0.000
   6    -109.383    43.053    66.330   -69.434    -0.000     0.000
   7    -109.383    43.053    66.330    69.434     0.000    -0.000
   8    -109.383    43.053    66.330    69.434     0.000    -0.000
```

At Tl1, atom 5 of the table, the tensor's principal values are 65.53, 69.02 and -134.55 V/Å². As 1 V/Å² is 10²⁰ V/m², Vzz = -13.455×10²¹ V/m², and η = |6.553 − (6.902)|/13.455 = 0.03.

| Site | Atoms | Vzz (10²¹ V/m²) | η |
| --- | --- | --- | --- |
| F1 | 4 | +1.692 ± 0.195 | 0.36 ± 0.06 |
| Tl1 | 4 | -13.455 ± 0.172 | 0.03 ± <0.01 |

## HgAu8, a competing phase

Within 0.02 Å its space group is I4/mmm, and its cell of 9 atoms has these vectors in Å, which fix x, y and z: a₁ = (0.0000, 0.0000, -4.1061); a₂ = (4.3946, -4.3946, -2.0530); a₃ = (-4.3946, -4.3946, 2.0530). Each atom's number in VASP's tables for this cell (a supercell has its own), its site and its fractional coordinates are:

```
  1 Au1   0.66813 0.66374 0.00000
  2 Au1   0.33187 0.33626 0.00000
  3 Au1   0.33187 0.00000 0.66374
  4 Au2   0.00000 0.66516 0.66516
  5 Au2   0.66516 0.33484 0.66516
  6 Au2   0.33484 0.66516 0.33484
  7 Au2   0.00000 0.33484 0.33484
  8 Au1   0.66813 0.00000 0.33626
  9 Hg1   0.00000 0.00000 0.00000
```

| Site | Atoms in the cell | Neighbours (within 1.2 times either atom's nearest, as they are or scaled by covalent radii, with no atom but hydrogen between; a cation among anions lists only those) |
| --- | --- | --- |
| Au1 | 4 | 10 Au at 2.89–2.96 Å; 2 Hg at 2.93 Å |
| Au2 | 4 | 11 Au at 2.90–2.92 Å; 1 Hg at 2.94 Å |
| Hg1 | 1 | 12 Au at 2.93–2.94 Å |

The main run is in r²SCAN, on a 11×7×7 mesh of k-points. Its settings, its last cycles and its gradients are:

```
ENCUT = 600
LASPH = True
EDIFF = 1.8e-06
ISMEAR = 0
SIGMA = 0.1
METAGGA = R2SCAN
LEFG = True

       N       E                     dE             d eps       ncg     rms          rms(c)
DAV:   7    -0.448253279094E+03   -0.23268E-04   -0.12412E-05 31928   0.485E-02    0.103E-02
DAV:   8    -0.448253281522E+03   -0.24282E-05   -0.13879E-06 18281   0.192E-02    0.352E-03
DAV:   9    -0.448253282124E+03   -0.60141E-06   -0.88299E-07 17592   0.158E-02
   1 F= -.44825328E+03 E0= -.44824651E+03  d E =-.135476E-01

Electric field gradients (V/A^2)
---------------------------------------------------------------------
 ion       V_xx      V_yy      V_zz      V_xy      V_xz      V_yz
---------------------------------------------------------------------
   1      -8.561    -8.560    17.121   -23.004    -0.003    -0.001
   2      -8.561    -8.560    17.121   -23.004    -0.003    -0.001
   3      -8.561    -8.560    17.121    23.005    -0.003     0.000
   4     -20.145    33.865   -13.720     0.001    -0.003    -0.000
   5      33.864   -20.145   -13.720     0.001    -0.003    -0.000
   6      33.864   -20.145   -13.720     0.001    -0.003    -0.000
   7     -20.145    33.865   -13.720     0.001    -0.003    -0.000
   8      -8.561    -8.560    17.121    23.005    -0.003     0.000
   9       1.450     1.450    -2.900     0.000    -0.004    -0.000
```

For an error bar it is repeated in LAK, on a 11×7×7 mesh of k-points. Its settings, its last cycles and its gradients are:

```
ENCUT = 600
LASPH = True
EDIFF = 1.8e-06
ISMEAR = 0
SIGMA = 0.1
METAGGA = LAK
LEFG = True

       N       E                     dE             d eps       ncg     rms          rms(c)
DAV:   7     0.510924994683E+03   -0.20477E-04   -0.80931E-05 47466   0.104E-01    0.246E-02
DAV:   8     0.510924982018E+03   -0.12665E-04   -0.27616E-05 41265   0.502E-02    0.772E-03
DAV:   9     0.510924982730E+03    0.71272E-06   -0.23402E-06 20208   0.232E-02
   1 F= 0.51092498E+03 E0= 0.51093179E+03  d E =-.136234E-01

Electric field gradients (V/A^2)
---------------------------------------------------------------------
 ion       V_xx      V_yy      V_zz      V_xy      V_xz      V_yz
---------------------------------------------------------------------
   1      -8.692    -8.691    17.382   -24.090    -0.003    -0.001
   2      -8.692    -8.691    17.382   -24.090    -0.003    -0.001
   3      -8.692    -8.691    17.382    24.091    -0.003     0.000
   4     -19.910    34.602   -14.692     0.000    -0.003    -0.000
   5      34.602   -19.910   -14.692     0.000    -0.003    -0.000
   6      34.602   -19.910   -14.692     0.000    -0.003    -0.000
   7     -19.910    34.602   -14.692     0.000    -0.003    -0.000
   8      -8.692    -8.691    17.382    24.091    -0.003     0.000
   9       1.340     1.340    -2.681     0.000    -0.004    -0.000
```

At Au2, atom 4 of the table, the tensor's principal values are -13.72, -20.15 and 33.86 V/Å². As 1 V/Å² is 10²⁰ V/m², Vzz = 3.386×10²¹ V/m², and η = |-1.372 − (-2.015)|/3.386 = 0.19. Its coupling is C_Q = eQVzz/h = 0.02418 × (547) × (3.386) = 44.791 MHz.

| Site | Atoms | Vzz (10²¹ V/m²) | η |
| --- | --- | --- | --- |
| Au1 | 4 | -3.157 ± 0.122 | 0.08 ± 0.02 |
| Au2 | 4 | +3.386 ± 0.074 | 0.19 ± 0.04 |
| Hg1 | 1 | -0.290 ± 0.022 | 0.00 ± <0.01 |

| Site | Nucleus | C_Q (MHz) | Lines with no applied or hyperfine field (MHz) |
| --- | --- | --- | --- |
| Au1 | ¹⁹⁷Au | -41.7 ± 1.6 | 20.9 |
| Au2 | ¹⁹⁷Au | +44.8 ± 1.0 | 22.5 |
| Hg1 | ²⁰¹Hg | -2.71 ± 0.20 | 1.36 |

## Pictures

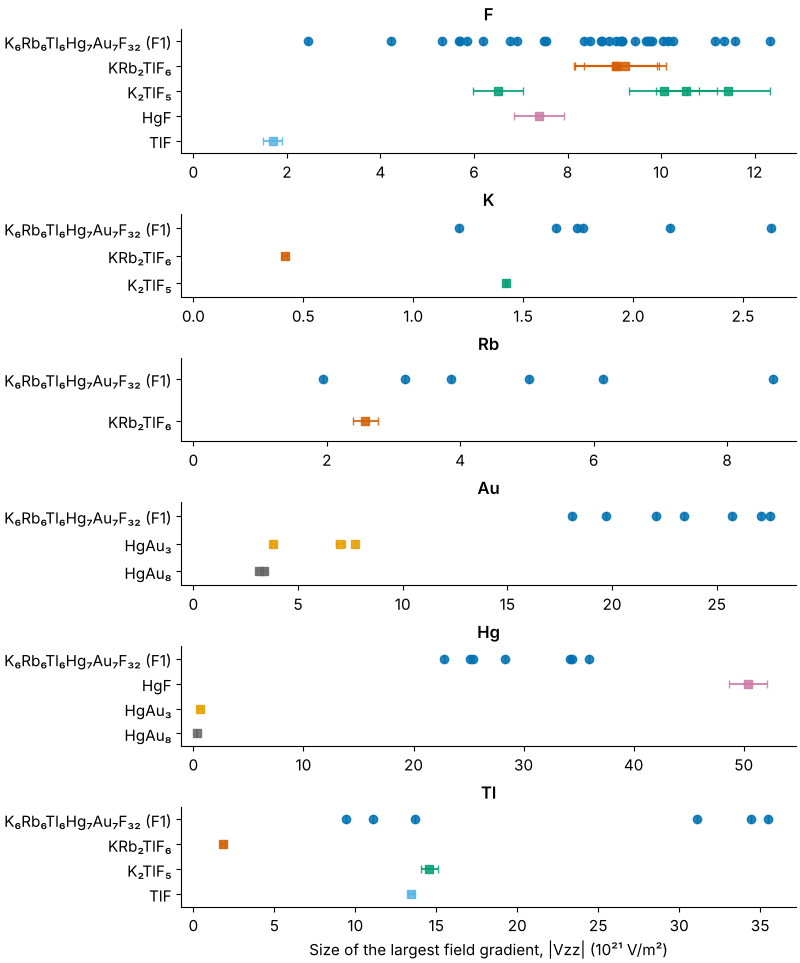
The size of the largest principal field gradient, |Vzz|, at each site of K6Rb6Tl6Hg7Au7F32 (F1), as circles, and of its competing phases, as squares, in VASP's r²SCAN. A bar is the change to LAK. Each element has its own scale.

## Wall times

Each is the whole time from the start to the converged result. Like runs can differ several times over from one machine to another.

```
VASP, r²SCAN, field gradients, K6Rb6Tl6Hg7Au7F32 (F1-27), 64 atoms, 600 eV, 6×4×3 k-points: 145.8 min on 60 virtual CPU cores (AMD EPYC)
VASP, r²SCAN, field gradients, KRb2TlF6, 20 atoms, 600 eV, 4×4×3 k-points: 5.2 min on 16 virtual CPU cores (Intel(R) Xeon(R) Processor)
VASP, LAK, field gradients, KRb2TlF6, 20 atoms, 600 eV, 4×4×3 k-points: 21.3 min on 16 virtual CPU cores (AMD EPYC)
VASP, r²SCAN, field gradients, K2TlF5, 32 atoms, 600 eV, 4×3×3 k-points: 6.7 min on 16 virtual CPU cores (AMD EPYC)
VASP, LAK, field gradients, K2TlF5, 32 atoms, 600 eV, 4×3×3 k-points: 6.5 min on 16 virtual CPU cores (AMD EPYC)
VASP, r²SCAN, field gradients, HgF, 4 atoms, 600 eV, 7×7×4 k-points: 0.80 min on 16 virtual CPU cores (Intel(R) Xeon(R) Processor @ 2.80GHz)
VASP, LAK, field gradients, HgF, 4 atoms, 600 eV, 7×7×4 k-points: 0.80 min on 16 virtual CPU cores (Intel(R) Xeon(R) Processor @ 2.80GHz)
VASP, r²SCAN, field gradients, HgAu3, 8 atoms, 600 eV, 10×10×5 k-points: 3.1 min on 16 virtual CPU cores (Intel(R) Xeon(R) Processor)
VASP, LAK, field gradients, HgAu3, 8 atoms, 600 eV, 10×10×5 k-points: 4.5 min on 16 virtual CPU cores (AMD EPYC)
VASP, r²SCAN, field gradients, TlF, 8 atoms, 600 eV, 5×4×4 k-points: 1.2 min on 16 virtual CPU cores (AMD EPYC)
VASP, LAK, field gradients, TlF, 8 atoms, 600 eV, 5×4×4 k-points: 1.3 min on 16 virtual CPU cores (AMD EPYC)
VASP, r²SCAN, field gradients, HgAu8, 9 atoms, 600 eV, 11×7×7 k-points: 6.5 min on 16 virtual CPU cores (Intel(R) Xeon(R) Processor)
VASP, LAK, field gradients, HgAu8, 9 atoms, 600 eV, 11×7×7 k-points: 7.3 min on 16 virtual CPU cores (AMD EPYC)
```

## Warnings and later runs

These are from the report's output for this calculation, and apply here too.

Warning: VASP freezes the atoms' inner shells, so their response is missing from its field gradients, and from their ±. In tests with a second program, our DFT code, freezing them usually left the gradients too small at Tl, often by more than such a ±. Any quadrupole coupling, splitting or resonance there would share that error.
